# Vibrations at the zone centre, in DFT: ErAs3O9, polymorph S2

The nominal charges in ErAs3O9 are Er +3, As +5 and O -2.

## The relaxed cell

Frequencies are curvatures of the energy at its minimum, and a low one moves a lot with a small error in the structure. So the cell and the atoms were relaxed again with the settings that give the forces: r²SCAN+rVV10 in our DFT code, with projector-augmented waves up to 500 eV and a mesh of 5×3×3 k-points through Γ. All the runs here are without spin polarisation or spin–orbit coupling. Our DFT code's steps follow, between which the energy can also shift slightly as the basis follows the cell. The aim was forces under 0.004 eV/Å and stresses under 0.01 GPa.

| Step | Energy above the lowest (meV/atom) | Largest force component (eV/Å) | Pressure (GPa) |
| --- | --- | --- | --- |
| 1 | 0.115 | 0.0758 | -0.682 |
| 2 | 0.027 | 0.0350 | -0.283 |
| 3 | 0.002 | 0.0079 | 0.002 |
| 4 | 0.000 | 0.0034 | 0.007 |
| 5 | 0.000 | 0.0037 | 0.002 |
| 6 | 0.017 | 0.0037 | 0.003 |

The volume went from 11.322 to 11.293 Å³ per atom. The total energy at rest is -2163.8103 eV per atom, which compares only with runs of the same build and settings. The space group is P-3m1 and the point group -3m. The gap on this mesh is 4.15 eV. The primitive cell that it returned, averaged over that symmetry, has these vectors, as rows in Å. They fix the Cartesian axes x, y and z of every tensor below:

```
 0.0000   0.0000   4.8684
 8.3451   0.0000   0.0000
-4.1726   7.2271   0.0000
```

The conventional cell, to whose axes a, b and c the modes' labels refer, is:

```
 8.3451   0.0000   0.0000
-4.1726   7.2271   0.0000
 0.0000   0.0000   4.8684
```

| Atom | Fractional coordinates in the primitive cell |
| --- | --- |
| O1 | 0.29079 0.54202 0.45798 |
| O2 | 0.29079 0.91596 0.45798 |
| O3 | 0.29079 0.54202 0.08404 |
| O4 | 0.70938 0.12770 0.87230 |
| O5 | 0.70938 0.74461 0.87230 |
| O6 | 0.70938 0.12770 0.25539 |
| O7 | 0.71482 0.78772 0.21228 |
| O8 | 0.71482 0.42456 0.21228 |
| O9 | 0.71482 0.78772 0.57544 |
| O10 | 0.29062 0.87230 0.12770 |
| O11 | 0.29062 0.25539 0.12770 |
| O12 | 0.29062 0.87230 0.74461 |
| O13 | 0.28518 0.57544 0.78772 |
| O14 | 0.28518 0.21228 0.42456 |
| O15 | 0.28518 0.21228 0.78772 |
| O16 | 0.70921 0.45798 0.54202 |
| O17 | 0.70921 0.08404 0.54202 |
| O18 | 0.70921 0.45798 0.91596 |
| As1 | 0.50000 0.67171 0.67171 |
| As2 | 0.50000 0.00000 0.32829 |
| As3 | 0.50000 0.32829 0.00000 |
| As4 | 0.50000 0.67171 0.00000 |
| As5 | 0.50000 0.32829 0.32829 |
| As6 | 0.50000 0.00000 0.67171 |
| Er1 | 0.00528 0.66667 0.33333 |
| Er2 | 0.99472 0.33333 0.66667 |

The PAW data set of Er is a trivalent one, with the 4f shell in the core. That fixes the shell's number of electrons, and leaves it with no bands and no magnetic moment in this calculation. So transitions from or to 4f levels are in none of the results, and nor is any coupling of those transitions to the vibrations.

## Displaced cells and force constants

Each atom that symmetry doesn't relate to an earlier one was moved by 0.015 Å, in as many directions as its site's symmetry needs, and in both senses unless symmetry turns one into the other. That takes 17 cells, where there would be 156 without symmetry. Our DFT code returned these energies in eV (at zero smearing) and forces along x, y and z in eV/Å, with the shifts in Å:

```
at rest; energy -56259.068641
O1 0.00027 -0.00015 0.00007
O2 -0.00027 -0.00015 0.00007
O3 0.00000 0.00031 0.00007
O4 -0.00197 0.00114 0.00150
O5 0.00197 0.00114 0.00150
O6 0.00000 -0.00227 0.00150
O7 0.00175 -0.00101 -0.00170
O8 -0.00175 -0.00101 -0.00170
O9 0.00000 0.00202 -0.00170
O10 0.00197 -0.00114 -0.00150
O11 -0.00197 -0.00114 -0.00150
O12 0.00000 0.00227 -0.00150
O13 0.00175 0.00101 0.00170
O14 0.00000 -0.00202 0.00170
O15 -0.00175 0.00101 0.00170
O16 -0.00027 0.00015 -0.00007
O17 0.00027 0.00015 -0.00007
O18 0.00000 -0.00031 -0.00007
As1 -0.00185 -0.00321 0.00000
As2 -0.00185 0.00321 0.00000
As3 0.00371 0.00000 0.00000
As4 -0.00371 0.00000 0.00000
As5 0.00185 0.00321 0.00000
As6 0.00185 -0.00321 0.00000
Er1 0.00000 0.00000 0.00122
Er2 0.00000 0.00000 -0.00122

O1 moved by 0.01500 0.00000 0.00000; energy -56259.066939
O1 -0.22670 -0.02900 0.10242
O2 0.02111 -0.00247 0.00299
O3 0.00080 -0.00925 0.00380
O4 0.00303 0.00589 0.00129
O5 -0.00360 -0.00013 0.00157
O6 0.00606 0.00237 -0.00447
O7 0.01446 -0.00680 -0.01233
O8 -0.01235 -0.00296 -0.00368
O9 0.00940 0.01272 0.01199
O10 0.00681 -0.00100 -0.00463
O11 -0.00724 0.01599 -0.00810
O12 0.02255 0.03142 0.00611
O13 0.00138 -0.02106 -0.00407
O14 0.04892 0.00967 -0.01215
O15 0.00377 0.00202 -0.00096
O16 0.01085 -0.01780 -0.04750
O17 0.00888 -0.00077 0.00062
O18 0.00075 -0.00390 0.00208
As1 0.06439 -0.00084 -0.01267
As2 -0.03235 -0.00426 0.01277
As3 0.01116 -0.00343 0.00526
As4 -0.00576 0.01289 0.00739
As5 0.06763 0.00741 -0.02228
As6 -0.02733 -0.00599 -0.00465
Er1 0.02835 -0.00504 -0.01676
Er2 -0.01495 0.01431 -0.00403

O1 moved by -0.01500 0.00000 0.00000; energy -56259.066912
O1 0.23086 0.03363 -0.10551
O2 -0.02150 0.00226 -0.00282
O3 -0.00079 0.00971 -0.00361
O4 -0.00699 -0.00360 0.00172
O5 0.00753 0.00232 0.00138
O6 -0.00589 -0.00689 0.00748
O7 -0.01082 0.00474 0.00884
O8 0.00881 0.00110 0.00011
O9 -0.00939 -0.00849 -0.01520
O10 -0.00291 -0.00142 0.00164
O11 0.00326 -0.01858 0.00511
O12 -0.02242 -0.02619 -0.00916
O13 0.00229 0.02289 0.00738
O14 -0.05065 -0.01394 0.01568
O15 -0.00726 0.00002 0.00435
O16 -0.01097 0.01843 0.04794
O17 -0.00834 0.00115 -0.00067
O18 -0.00074 0.00326 -0.00223
As1 -0.06806 -0.00559 0.01280
As2 0.02862 0.01084 -0.01302
As3 -0.00373 0.00341 -0.00535
As4 -0.00162 -0.01255 -0.00729
As5 -0.06808 -0.00527 0.02642
As6 0.03118 -0.00068 0.00462
Er1 -0.02718 0.00390 0.01771
Er2 0.01480 -0.01445 0.00168

O1 moved by 0.00000 0.00000 0.01500; energy -56259.066626
O1 0.10575 -0.06106 -0.26985
O2 -0.00315 -0.00273 -0.00326
O3 0.00079 0.00409 -0.00326
O4 -0.00272 0.00157 -0.00077
O5 0.00239 0.00864 0.00180
O6 -0.00629 -0.00639 0.00180
O7 -0.00741 0.00428 0.00820
O8 0.00090 -0.01854 0.01435
O9 0.01651 0.00849 0.01435
O10 0.00026 -0.00015 -0.00043
O11 0.00259 0.01273 -0.00774
O12 -0.00973 -0.00861 -0.00774
O13 0.00477 -0.00262 -0.00266
O14 0.00465 -0.00282 -0.00266
O15 -0.00459 0.00265 0.00383
O16 -0.04899 0.02828 0.09113
O17 -0.00036 -0.00196 -0.00247
O18 0.00151 0.00129 -0.00247
As1 -0.01332 0.03363 0.07530
As2 0.00557 0.00744 0.00151
As3 0.00450 0.00043 0.00999
As4 -0.00366 -0.00854 0.00151
As5 -0.03579 -0.00528 0.07530
As6 0.00187 -0.00411 0.00999
Er1 -0.01855 0.01071 0.00638
Er2 0.00246 -0.00142 -0.01215

O1 moved by 0.00000 0.00000 -0.01500; energy -56259.066655
O1 -0.10214 0.05897 0.26371
O2 0.00266 0.00247 0.00345
O3 -0.00081 -0.00354 0.00345
O4 -0.00124 0.00072 0.00372
O5 0.00157 -0.00639 0.00111
O6 0.00632 0.00184 0.00111
O7 0.01108 -0.00640 -0.01182
O8 -0.00448 0.01594 -0.01766
O9 -0.01605 -0.00409 -0.01766
O10 0.00372 -0.00215 -0.00263
O11 -0.00656 -0.01471 0.00471
O12 0.00946 0.01304 0.00471
O13 -0.00116 0.00433 0.00597
O14 -0.00433 -0.00117 0.00597
O15 0.00099 -0.00057 -0.00041
O16 0.04648 -0.02683 -0.08893
O17 0.00093 0.00228 0.00233
O18 -0.00151 -0.00194 0.00233
As1 0.00984 -0.03584 -0.07311
As2 -0.00946 -0.00109 -0.00132
As3 0.00313 -0.00042 -0.00976
As4 -0.00378 0.00874 -0.00132
As5 0.03596 0.00940 -0.07311
As6 0.00193 -0.00250 -0.00976
Er1 0.01979 -0.01143 -0.00459
Er2 -0.00233 0.00134 0.00952

O4 moved by 0.01500 0.00000 0.00000; energy -56259.066940
O1 0.00528 0.00458 -0.00068
O2 -0.00582 0.00192 -0.00032
O3 0.00308 0.00656 -0.00666
O4 -0.22582 -0.08674 0.10821
O5 0.01658 -0.00487 0.00049
O6 0.00088 -0.00418 0.00192
O7 0.00442 0.00248 -0.00231
O8 -0.00150 0.00991 -0.00428
O9 0.01697 0.02760 -0.00313
O10 0.00336 -0.00136 -0.00169
O11 -0.00665 -0.00359 0.00295
O12 0.01800 0.01769 0.01582
O13 0.00872 -0.00140 0.00184
O14 0.00063 -0.00382 0.00343
O15 0.00187 -0.01356 -0.03410
O16 0.00457 0.00036 -0.00179
O17 -0.00503 -0.01253 -0.00459
O18 0.04954 0.01363 -0.01431
As1 -0.03036 -0.00275 0.00256
As2 -0.00301 0.00490 0.00393
As3 0.11936 0.05329 -0.07365
As4 -0.02466 -0.00406 0.01196
As5 0.00335 0.00020 0.00347
As6 0.05738 -0.00306 -0.00757
Er1 -0.00019 -0.01406 0.00304
Er2 -0.01094 0.01287 -0.00453

O4 moved by -0.01500 0.00000 0.00000; energy -56259.067025
O1 -0.00474 -0.00490 0.00080
O2 0.00532 -0.00215 0.00051
O3 -0.00322 -0.00596 0.00677
O4 0.21660 0.08286 -0.09951
O5 -0.01261 0.00708 0.00249
O6 -0.00092 -0.00032 0.00109
O7 -0.00083 -0.00435 -0.00110
O8 -0.00195 -0.01145 0.00087
O9 -0.01728 -0.02409 -0.00019
O10 0.00059 -0.00089 -0.00131
O11 0.00260 0.00117 -0.00594
O12 -0.01818 -0.01330 -0.01929
O13 -0.00521 0.00336 0.00149
O14 -0.00065 -0.00024 0.00000
O15 -0.00580 0.01529 0.03704
O16 -0.00516 -0.00005 0.00167
O17 0.00547 0.01305 0.00456
O18 -0.04755 -0.01392 0.01403
As1 0.02659 -0.00360 -0.00250
As2 -0.00081 0.00132 -0.00403
As3 -0.10750 -0.04756 0.06818
As4 0.01709 0.00391 -0.01170
As5 0.00052 0.00629 -0.00334
As6 -0.05358 -0.00287 0.00809
Er1 0.00015 0.01401 -0.00067
Er2 0.01106 -0.01271 0.00199

O4 moved by 0.00000 0.00000 0.01500; energy -56259.066348
O1 0.00005 -0.00003 -0.00218
O2 -0.00037 0.00679 0.00043
O3 -0.00606 -0.00307 0.00043
O4 0.09928 -0.05732 -0.30599
O5 0.00297 0.00009 -0.00013
O6 0.00141 -0.00262 -0.00013
O7 0.00185 -0.00107 -0.00219
O8 0.00160 0.01617 -0.00466
O9 -0.01320 -0.00947 -0.00466
O10 0.00178 -0.00103 -0.00207
O11 -0.00641 -0.01864 0.00229
O12 0.01293 0.01487 0.00229
O13 0.00230 -0.00047 -0.00027
O14 0.00156 -0.00175 -0.00027
O15 -0.04452 0.02570 0.07556
O16 -0.00338 0.00195 0.00101
O17 0.00686 -0.01234 -0.00626
O18 0.01412 0.00024 -0.00626
As1 -0.00313 -0.00611 0.01274
As2 -0.00261 0.00370 0.00539
As3 -0.06810 -0.04496 0.11773
As4 -0.00451 0.00042 0.00539
As5 0.00373 0.00576 0.01274
As6 0.00488 0.08146 0.11773
Er1 -0.00022 0.00012 -0.00413
Er2 -0.00279 0.00161 -0.01451

O4 moved by 0.00000 0.00000 -0.01500; energy -56259.066268
O1 0.00050 -0.00029 0.00230
O2 -0.00019 -0.00712 -0.00027
O3 0.00607 0.00373 -0.00027
O4 -0.10841 0.06259 0.31619
O5 0.00097 0.00220 0.00314
O6 -0.00143 -0.00194 0.00314
O7 0.00165 -0.00095 -0.00119
O8 -0.00510 -0.01811 0.00125
O9 0.01313 0.01347 0.00125
O10 0.00216 -0.00125 -0.00091
O11 0.00249 0.01676 -0.00540
O12 -0.01328 -0.01054 -0.00540
O13 0.00123 0.00251 0.00370
O14 -0.00156 -0.00232 0.00370
O15 0.04297 -0.02481 -0.07445
O16 0.00290 -0.00167 -0.00118
O17 -0.00637 0.01291 0.00618
O18 -0.01437 -0.00094 0.00618
As1 -0.00066 -0.00034 -0.01282
As2 -0.00108 0.00269 -0.00552
As3 0.08042 0.04872 -0.12008
As4 -0.00287 -0.00041 -0.00552
As5 -0.00003 0.00074 -0.01282
As6 -0.00199 -0.09401 -0.12008
Er1 0.00022 -0.00013 0.00660
Er2 0.00261 -0.00151 0.01225

O7 moved by 0.01500 0.00000 0.00000; energy -56259.066958
O1 0.01283 -0.00590 -0.00913
O2 -0.01085 0.00071 -0.00255
O3 0.00685 0.01231 0.01357
O4 0.00066 0.00454 0.00159
O5 0.00216 -0.01482 -0.00177
O6 0.04099 0.01032 -0.01514
O7 -0.22690 -0.01827 0.11408
O8 0.02000 -0.00278 0.00282
O9 0.00108 -0.00817 0.00278
O10 0.00564 -0.01571 -0.04557
O11 0.00501 -0.00304 -0.00207
O12 0.00018 0.00077 -0.00047
O13 -0.00290 -0.00063 0.00051
O14 0.00775 0.00688 -0.00715
O15 0.00143 0.00555 0.00171
O16 0.00527 0.00125 -0.00285
O17 -0.00017 0.01751 -0.00303
O18 0.01581 0.03082 0.00147
As1 -0.00655 0.00822 0.00550
As2 0.06737 0.00021 -0.02900
As3 -0.01874 -0.00525 -0.00410
As4 0.06194 0.00296 -0.01646
As5 -0.02841 0.00000 0.01063
As6 0.00988 -0.00764 0.00185
Er1 0.03102 -0.00661 -0.01818
Er2 -0.00133 -0.01320 0.00097

O7 moved by -0.01500 0.00000 0.00000; energy -56259.066924
O1 -0.01244 0.00564 0.00935
O2 0.01031 -0.00114 0.00283
O3 -0.00683 -0.01186 -0.01360
O4 -0.00459 -0.00228 0.00141
O5 0.00171 0.01735 0.00493
O6 -0.03965 -0.01462 0.01791
O7 0.22654 0.01114 -0.11399
O8 -0.02379 0.00069 -0.00629
O9 -0.00110 0.01238 -0.00625
O10 -0.00203 0.01314 0.04191
O11 -0.00892 0.00069 -0.00099
O12 -0.00020 0.00382 -0.00251
O13 0.00644 0.00277 0.00297
O14 -0.00786 -0.01092 0.01050
O15 -0.00492 -0.00354 0.00169
O16 -0.00576 -0.00076 0.00273
O17 0.00075 -0.01689 0.00290
O18 -0.01588 -0.03196 -0.00159
As1 0.00285 -0.01500 -0.00560
As2 -0.06628 0.01024 0.02439
As3 0.02603 0.00549 0.00416
As4 -0.06954 -0.00280 0.01647
As5 0.03221 0.00628 -0.01041
As6 -0.00617 0.00121 -0.00175
Er1 -0.03219 0.00779 0.02228
Er2 0.00132 0.01312 -0.00343

O7 moved by 0.00000 0.00000 0.01500; energy -56259.066522
O1 -0.01042 0.00601 0.01019
O2 0.00169 -0.01670 0.01605
O3 0.01530 0.00689 0.01605
O4 -0.00255 0.00147 0.00101
O5 0.00451 0.00149 -0.00137
O6 0.00097 -0.00465 -0.00137
O7 0.11389 -0.06575 -0.27979
O8 -0.00633 -0.00362 -0.00645
O9 -0.00003 0.00729 -0.00645
O10 -0.03270 0.01888 0.07238
O11 -0.00217 -0.00302 -0.00347
O12 0.00154 0.00339 -0.00347
O13 0.00297 0.01049 0.00390
O14 -0.00760 -0.00782 0.00390
O15 -0.00174 0.00100 -0.00041
O16 -0.00295 0.00171 0.00209
O17 0.00597 0.01280 -0.00440
O18 -0.00810 -0.01157 -0.00440
As1 0.00075 -0.01438 0.00088
As2 -0.03972 0.00741 0.07966
As3 0.00256 0.00042 0.01020
As4 -0.02627 0.03069 0.07966
As5 0.01282 0.00654 0.00088
As6 0.00092 -0.00243 0.01020
Er1 -0.02278 0.01315 0.01019
Er2 -0.00055 0.00032 -0.00569

O7 moved by 0.00000 0.00000 -0.01500; energy -56259.066540
O1 0.01075 -0.00621 -0.00983
O2 -0.00209 0.01689 -0.01595
O3 -0.01568 -0.00663 -0.01595
O4 -0.00133 0.00077 0.00200
O5 -0.00064 0.00107 0.00454
O6 -0.00125 0.00001 0.00454
O7 -0.11414 0.06590 0.28293
O8 0.00278 0.00155 0.00297
O9 0.00005 -0.00318 0.00297
O10 0.03848 -0.02222 -0.07764
O11 -0.00182 0.00074 0.00049
O12 -0.00155 0.00121 0.00049
O13 0.00052 -0.00847 -0.00044
O14 0.00760 0.00379 -0.00044
O15 -0.00175 0.00101 0.00383
O16 0.00235 -0.00136 -0.00215
O17 -0.00547 -0.01272 0.00423
O18 0.00828 0.01110 0.00423
As1 -0.00440 0.00773 -0.00107
As2 0.03991 0.00123 -0.08220
As3 0.00482 -0.00026 -0.01036
As4 0.01889 -0.03518 -0.08220
As5 -0.00889 -0.00005 -0.00107
As6 0.00264 -0.00404 -0.01036
Er1 0.02136 -0.01233 -0.00692
Er2 0.00060 -0.00035 0.00336

As1 moved by 0.01500 0.00000 0.00000; energy -56259.063864
O1 0.06660 0.00560 -0.01132
O2 -0.02960 0.02452 0.00007
O3 -0.01183 0.01868 -0.00738
O4 -0.03056 -0.01920 0.00033
O5 0.05770 -0.01642 -0.00223
O6 -0.01294 -0.01091 0.00143
O7 -0.00296 0.01067 0.00086
O8 0.00628 -0.01324 -0.00080
O9 0.06749 0.00398 0.01805
O10 0.00339 0.01658 0.00033
O11 -0.00310 -0.00865 -0.00072
O12 0.13303 0.04646 -0.08351
O13 0.06594 -0.00084 0.03921
O14 -0.01569 -0.01120 0.00141
O15 -0.03201 -0.00219 0.01256
O16 0.06540 0.00183 -0.03395
O17 -0.03014 0.00388 -0.00758
O18 -0.01621 0.00982 0.00067
As1 -0.63711 0.00890 0.05742
As2 0.03914 -0.01785 0.00129
As3 0.04128 0.01911 -0.00235
As4 0.00951 -0.11415 -0.03796
As5 0.00272 0.09979 0.03700
As6 0.21205 -0.00134 -0.00311
Er1 -0.01777 -0.05437 0.02018
Er2 0.06939 0.00055 0.00011

As1 moved by -0.01500 0.00000 0.00000; energy -56259.063976
O1 -0.06585 -0.00513 0.01185
O2 0.02891 -0.02470 0.00001
O3 0.01177 -0.01800 0.00753
O4 0.02639 0.02140 0.00279
O5 -0.05326 0.01742 0.00460
O6 0.01284 0.00628 0.00153
O7 0.00644 -0.01262 -0.00428
O8 -0.00976 0.01113 -0.00252
O9 -0.06136 -0.00327 -0.01648
O10 0.00057 -0.01878 -0.00344
O11 -0.00090 0.00621 -0.00226
O12 -0.12312 -0.03756 0.07202
O13 -0.06772 0.00623 -0.04047
O14 0.01565 0.00731 0.00195
O15 0.02862 0.00417 -0.00915
O16 -0.07032 -0.00486 0.03783
O17 0.03083 -0.00349 0.00745
O18 0.01612 -0.01060 -0.00075
As1 0.62212 -0.01602 -0.05291
As2 -0.04280 0.02404 -0.00115
As3 -0.03374 -0.01878 0.00217
As4 -0.01654 0.11501 0.03798
As5 0.00134 -0.09400 -0.03709
As6 -0.20424 -0.00523 0.00309
Er1 0.01753 0.05438 -0.01780
Er2 -0.06949 -0.00056 -0.00250

As1 moved by 0.00000 0.00000 0.01500; energy -56259.065390
O1 -0.01253 0.01889 0.07312
O2 0.00434 -0.00898 0.00993
O3 -0.00555 0.01201 0.00149
O4 0.00052 -0.00133 0.01428
O5 0.00937 0.08130 0.12182
O6 0.00783 0.00683 0.00694
O7 0.00730 -0.00995 -0.00074
O8 -0.00353 0.00481 0.00858
O9 0.01187 -0.02390 0.08060
O10 0.00541 -0.00212 0.01127
O11 -0.00596 -0.01253 0.00397
O12 -0.06043 -0.04213 0.11599
O13 0.02671 0.00556 0.08128
O14 -0.00593 -0.00335 0.01198
O15 0.00878 0.00068 0.00269
O16 -0.02603 -0.00009 0.07530
O17 -0.01261 -0.00087 0.00134
O18 0.00993 0.00005 0.00982
As1 0.05273 -0.03600 -0.43354
As2 -0.00307 0.00655 -0.01946
As3 0.00025 -0.00059 -0.01954
As4 -0.03855 -0.02377 -0.08329
As5 0.03890 -0.01817 -0.07953
As6 0.00489 0.03884 -0.08333
Er1 -0.01412 -0.00793 0.04573
Er2 -0.00052 0.01618 0.04331

Er1 moved by 0.01296 0.00000 0.00756; energy -56259.067378
O1 0.01554 0.00104 -0.01352
O2 0.03407 0.00985 0.02090
O3 0.01718 -0.00975 0.00284
O4 -0.00116 -0.01148 -0.00138
O5 0.00088 0.01272 -0.00103
O6 -0.02110 -0.00121 -0.00119
O7 0.01885 -0.00136 -0.01665
O8 0.03400 0.00989 0.01999
O9 0.01669 -0.00968 0.00256
O10 -0.00921 0.01098 -0.01075
O11 -0.00988 -0.01122 -0.00595
O12 0.00967 0.00042 -0.00823
O13 -0.00050 0.01174 -0.00007
O14 -0.02089 -0.00075 -0.00058
O15 -0.00180 -0.01105 -0.00109
O16 -0.01452 0.01330 -0.00331
O17 -0.01109 -0.01145 -0.00754
O18 0.00863 -0.00202 -0.00552
As1 -0.00736 -0.04143 0.01003
As2 0.05755 -0.00396 0.02308
As3 -0.02301 0.05119 0.03419
As4 -0.01287 -0.03952 0.01064
As5 0.06241 -0.01096 0.02179
As6 -0.02310 0.04467 0.03487
Er1 -0.13823 -0.00006 -0.09855
Er2 0.01927 0.00010 -0.00553

Er1 moved by -0.01296 0.00000 -0.00756; energy -56259.067356
O1 -0.01507 -0.00127 0.01406
O2 -0.03131 -0.00794 -0.01779
O3 -0.01743 0.01029 -0.00268
O4 -0.00272 0.01384 0.00440
O5 0.00304 -0.01045 0.00400
O6 0.02119 -0.00336 0.00421
O7 -0.01536 -0.00071 0.01283
O8 -0.04104 -0.01436 -0.02681
O9 -0.01639 0.01386 -0.00606
O10 0.01309 -0.01301 0.00741
O11 0.00583 0.00897 0.00285
O12 -0.00958 0.00422 0.00525
O13 0.00400 -0.00972 0.00349
O14 0.02078 -0.00331 0.00398
O15 -0.00173 0.01296 0.00446
O16 0.01405 -0.01320 0.00347
O17 0.01173 0.01173 0.00752
O18 -0.00870 0.00130 0.00540
As1 0.00401 0.03494 -0.01031
As2 -0.06109 0.01031 -0.02241
As3 0.03061 -0.05150 -0.03458
As4 0.00511 0.03954 -0.01032
As5 -0.05886 0.01746 -0.02246
As6 0.02653 -0.05077 -0.03452
Er1 0.13859 0.00008 0.10153
Er2 -0.01927 0.00010 0.00309
```

The force constants are Φ(iα, jβ) = −ΔF(jβ)/Δu(iα), with the forces at rest taken off. In the first cell the force on O1 changes by -0.22697 eV/Å along its shift, so its spring that way is 0.22697/0.015 = 15.131 eV/Å² from this one sense. The two senses are averaged, and symmetry supplies the other atoms.

An exact Φ is symmetric, and each row sums to zero over the atoms, since moving the whole crystal costs nothing. The raw one is asymmetric by 0.0007 eV/Å² in root mean square and 0.006 at most, and its sums miss zero by up to 0.00059. Both faults were taken out. That repair, weighted by the masses and applied to a mode's eigenvector, measures the mode's noise, which is taken as no less than the root-mean-square asymmetry divided by the mode's mean mass, weighted by the squared displacements. For the lowest mode its size is 4.95e-05 eV/Å²/amu, which is worth 521.47 × √4.95e-05 = 3.7 cm⁻¹. A mode whose frequency is under its own noise can't be told from zero.

Each site's own block of Φ gives the springs that hold it when all other atoms stand still, and the frequencies at which it would rattle alone:

| Site | Atoms | Principal springs (eV/Å²) | Lone frequencies (cm⁻¹) |
| --- | --- | --- | --- |
| O1 | 6 | 7.70 18.87 24.13 | 362 566 640 |
| O4 | 6 | 6.87 24.54 25.35 | 342 646 656 |
| O7 | 6 | 7.63 16.81 25.68 | 360 535 661 |
| As1 | 6 | 27.68 40.54 43.67 | 317 384 398 |
| Er1 | 2 | 10.68 10.68 13.23 | 132 132 147 |

## The modes

Dividing Φ by the square roots of the two masses gives the dynamical matrix, whose eigenvalues are the squared frequencies. Three are the crystal's rigid translations, which leaves 75 optical modes. The matrix was first split by the point group's representations, so that each mode has a label however close two frequencies lie. By symmetry the optical modes are 8A1g + 13Eg, allowed in Raman spectra alone; 8A2u + 12Eu, allowed in infrared spectra alone; 4A1u + 5A2g, allowed in neither.

For the highest mode the eigenvalue is 2.2446 eV/Å²/amu, and 521.47 × √2.2446 = 781.3 cm⁻¹. These are transverse frequencies, without the field of a long polar wave. The number of atoms that take part is the inverse of the sum of the squares of their shares of the kinetic energy.

| Mode | cm⁻¹ | THz | Symmetry | Allowed in | Atoms taking part | Kinetic energy and motion |
| --- | --- | --- | --- | --- | --- | --- |
| 1 | 79.9 | 2.40 | Eg | Raman | 3.4 | Er 76% |
| 2 | 116.2 | 3.48 | Eu | infrared | 6.1 | Er 55%, As 25%, O 20% |
| 3 | 137.7 | 4.13 | A1g | Raman | 2.0 | Er 99% |
| 4 | 151.8 | 4.55 | Eg | Raman | 15.1 | As 53%, O 32%, Er 15% |
| 5 | 153.2 | 4.59 | Eu | infrared | 16.6 | As 53%, O 38% |
| 6 | 154.6 | 4.63 | A2u | infrared | 4.9 | Er 63%, O 25% |
| 7 | 158.1 | 4.74 | A1u | silent | 7.9 | As 87% |
| 8 | 163.9 | 4.91 | A2g | silent | 7.5 | As 89% |
| 9 | 189.3 | 5.68 | A2g | silent | 6.8 | As 94% |
| 10 | 241.0 | 7.23 | Eg | Raman | 12.8 | O 69%, As 30% |
| 11 | 250.1 | 7.50 | A2u | infrared | 9.9 | O 97% |
| 12 | 265.3 | 7.95 | Eu | infrared | 17.7 | O 50%, As 48% |
| 13 | 282.7 | 8.48 | A1g | Raman | 13.6 | O 94% |
| 14 | 292.6 | 8.77 | Eg | Raman | 22.0 | O 81%, As 17% |
| 15 | 320.4 | 9.61 | Eu | infrared | 23.5 | O 73%, As 25% |
| 16 | 325.9 | 9.77 | Eg | Raman | 19.3 | O 67%, As 28% |
| 17 | 334.8 | 10.04 | A2u | infrared | 20.7 | O 83% |
| 18 | 342.0 | 10.25 | A1g | Raman | 13.8 | O 52%, As 48% |
| 19 | 356.1 | 10.68 | Eu | infrared | 13.2 | O 83%, As 17% |
| 20 | 374.5 | 11.23 | Eg | Raman | 16.9 | O 74%, As 26% |
| 21 | 380.8 | 11.42 | Eu | infrared | 15.9 | O 61%, As 39% |
| 22 | 405.3 | 12.15 | A2u | infrared | 14.9 | O 62%, As 37% |
| 23 | 407.1 | 12.20 | A1g | Raman | 18.9 | O 92% |
| 24 | 413.1 | 12.38 | Eg | Raman | 7.5 | As 89% |
| 25 | 451.9 | 13.55 | A1u | silent | 11.3 | O 97%; stretches As–O |
| 26 | 453.2 | 13.59 | A1g | Raman | 14.8 | O 90% |
| 27 | 462.4 | 13.86 | A2u | infrared | 16.0 | O 68%, As 32% |
| 28 | 471.5 | 14.14 | A2g | silent | 12.0 | O 99%; stretches As–O |
| 29 | 513.1 | 15.38 | Eu | infrared | 17.0 | O 84%, As 15%; stretches As–O |
| 30 | 514.0 | 15.41 | Eg | Raman | 16.0 | O 97%; stretches As–O |
| 31 | 516.0 | 15.47 | A2g | silent | 11.8 | O 91%; stretches As–O |
| 32 | 564.3 | 16.92 | A1u | silent | 19.0 | O 91%; stretches As–O |
| 33 | 569.7 | 17.08 | Eu | infrared | 13.7 | O 94%; stretches As–O |
| 34 | 584.7 | 17.53 | Eg | Raman | 20.7 | O 86%; stretches As–O |
| 35 | 607.5 | 18.21 | Eu | infrared | 19.5 | O 94%; stretches As–O |
| 36 | 624.1 | 18.71 | Eg | Raman | 20.1 | O 90%; stretches As–O |
| 37 | 628.5 | 18.84 | A2u | infrared | 19.3 | O 68%, As 32%; stretches As–O |
| 38 | 630.0 | 18.89 | Eu | infrared | 16.6 | O 93%; stretches As–O |
| 39 | 668.6 | 20.04 | A2g | silent | 12.7 | O 93%; stretches As–O |
| 40 | 682.1 | 20.45 | A2u | infrared | 20.4 | O 81%, As 19%; stretches As–O |
| 41 | 687.6 | 20.61 | A1g | Raman | 19.3 | O 74%, As 25%; stretches As–O |
| 42 | 720.4 | 21.60 | Eu | infrared | 16.1 | O 85%, As 15%; stretches As–O |
| 43 | 721.3 | 21.63 | A1u | silent | 12.4 | O 99%; stretches As–O |
| 44 | 725.6 | 21.75 | Eg | Raman | 15.1 | O 91%; stretches As–O |
| 45 | 736.3 | 22.07 | A1g | Raman | 18.1 | O 99%; stretches As–O |
| 46 | 744.7 | 22.33 | Eu | infrared | 15.2 | O 98%; stretches As–O |
| 47 | 751.6 | 22.53 | Eg | Raman | 14.1 | O 95%; stretches As–O |
| 48 | 759.1 | 22.76 | Eg | Raman | 14.5 | O 97%; stretches As–O |
| 49 | 760.5 | 22.80 | A1g | Raman | 11.8 | O 98%; stretches As–O |
| 50 | 781.3 | 23.42 | A2u | infrared | 16.5 | O 90%; stretches As–O |

The eigenvectors of the lowest and highest modes follow, weighted by mass and of unit length, with one partner of any degenerate set:

| Atom | 80 cm⁻¹ (Eg) | 116 cm⁻¹ (Eu) | 138 cm⁻¹ (A1g) | 761 cm⁻¹ (A1g) | 781 cm⁻¹ (A2u) |
| --- | --- | --- | --- | --- | --- |
| O1 | 0.066 -0.042 0.021 | -0.009 0.084 -0.075 | 0.014 -0.008 -0.002 | -0.156 0.090 0.276 | -0.076 0.044 0.061 |
| O2 | 0.027 0.044 -0.013 | -0.002 0.084 -0.060 | -0.014 -0.008 -0.002 | 0.156 0.090 0.276 | 0.076 0.044 0.061 |
| O3 | -0.028 -0.032 -0.009 | -0.005 0.090 0.134 | 0.000 0.017 -0.002 | 0.000 -0.180 0.276 | 0.000 -0.087 0.061 |
| O4 | 0.045 -0.028 0.123 | -0.051 0.066 0.011 | -0.003 0.002 -0.010 | -0.004 0.002 -0.087 | -0.095 0.055 0.232 |
| O5 | 0.022 0.025 -0.072 | 0.036 0.061 0.009 | 0.003 0.002 -0.010 | 0.004 0.002 -0.087 | 0.095 0.055 0.232 |
| O6 | -0.012 -0.022 -0.050 | -0.002 0.139 -0.020 | 0.000 -0.003 -0.010 | 0.000 -0.004 -0.087 | 0.000 -0.110 0.232 |
| O7 | 0.030 -0.020 -0.088 | 0.042 0.074 0.032 | 0.019 -0.011 0.007 | 0.116 -0.067 -0.171 | 0.163 -0.094 -0.194 |
| O8 | 0.010 0.026 0.052 | -0.045 0.079 0.026 | -0.019 -0.011 0.007 | -0.116 -0.067 -0.171 | -0.163 -0.094 -0.194 |
| O9 | -0.019 -0.015 0.036 | -0.007 0.001 -0.058 | 0.000 0.022 0.007 | 0.000 0.134 -0.171 | 0.000 0.188 -0.194 |
| O10 | -0.045 0.028 -0.123 | -0.051 0.066 0.011 | 0.003 -0.002 0.010 | 0.004 -0.002 0.087 | -0.095 0.055 0.232 |
| O11 | -0.022 -0.025 0.072 | 0.036 0.061 0.009 | -0.003 -0.002 0.010 | -0.004 -0.002 0.087 | 0.095 0.055 0.232 |
| O12 | 0.012 0.022 0.050 | -0.002 0.139 -0.020 | 0.000 0.003 0.010 | 0.000 0.004 0.087 | 0.000 -0.110 0.232 |
| O13 | -0.010 -0.026 -0.052 | -0.045 0.079 0.026 | 0.019 0.011 -0.007 | 0.116 0.067 0.171 | -0.163 -0.094 -0.194 |
| O14 | 0.019 0.015 -0.036 | -0.007 0.001 -0.058 | 0.000 -0.022 -0.007 | 0.000 -0.134 0.171 | 0.000 0.188 -0.194 |
| O15 | -0.030 0.020 0.088 | 0.042 0.074 0.032 | -0.019 0.011 -0.007 | -0.116 0.067 0.171 | 0.163 -0.094 -0.194 |
| O16 | -0.066 0.042 -0.021 | -0.009 0.084 -0.075 | -0.014 0.008 0.002 | 0.156 -0.090 -0.276 | -0.076 0.044 0.061 |
| O17 | -0.027 -0.044 0.013 | -0.002 0.084 -0.060 | 0.014 0.008 0.002 | -0.156 -0.090 -0.276 | 0.076 0.044 0.061 |
| O18 | 0.028 0.032 0.009 | -0.005 0.090 0.134 | 0.000 -0.017 0.002 | 0.000 0.180 -0.276 | 0.000 -0.087 0.061 |
| As1 | -0.037 -0.053 -0.020 | 0.033 0.178 -0.093 | -0.007 -0.012 0.000 | -0.027 -0.047 0.000 | 0.100 -0.058 -0.053 |
| As2 | 0.054 -0.012 -0.157 | -0.051 0.183 -0.074 | -0.007 0.012 0.000 | -0.027 0.047 0.000 | -0.100 -0.058 -0.053 |
| As3 | -0.026 0.046 0.178 | -0.013 0.108 0.167 | 0.014 0.000 0.000 | 0.055 0.000 0.000 | 0.000 0.115 -0.053 |
| As4 | 0.026 -0.046 -0.178 | -0.013 0.108 0.167 | -0.014 0.000 0.000 | -0.055 0.000 0.000 | 0.000 0.115 -0.053 |
| As5 | 0.037 0.053 0.020 | 0.033 0.178 -0.093 | 0.007 0.012 0.000 | 0.027 0.047 0.000 | 0.100 -0.058 -0.053 |
| As6 | -0.054 0.012 0.157 | -0.051 0.183 -0.074 | 0.007 -0.012 0.000 | 0.027 -0.047 0.000 | -0.100 -0.058 -0.053 |
| Er1 | 0.563 -0.251 0.000 | 0.034 -0.523 0.000 | 0.000 0.000 -0.705 | 0.000 0.000 0.000 | 0.000 0.000 0.015 |
| Er2 | -0.563 0.251 0.000 | 0.034 -0.523 0.000 | 0.000 0.000 0.705 | 0.000 0.000 0.000 | 0.000 0.000 0.015 |

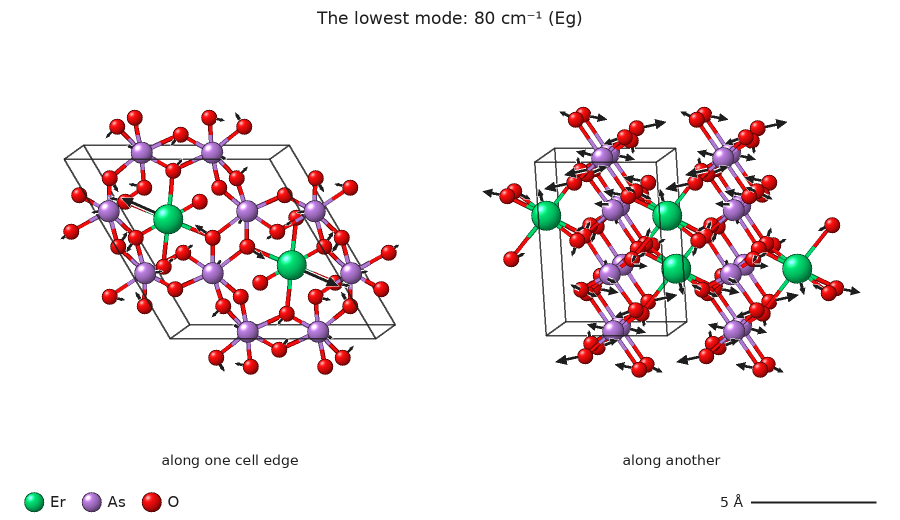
The lowest mode of polymorph S2 of ErAs3O9, at 80 cm⁻¹ (Eg). Its kinetic energy and motion: Er 76%. One of its partners is drawn. The arrows give the atoms' displacements, much enlarged and seen along two edges of the cell. Those under 15% of the largest are left out.

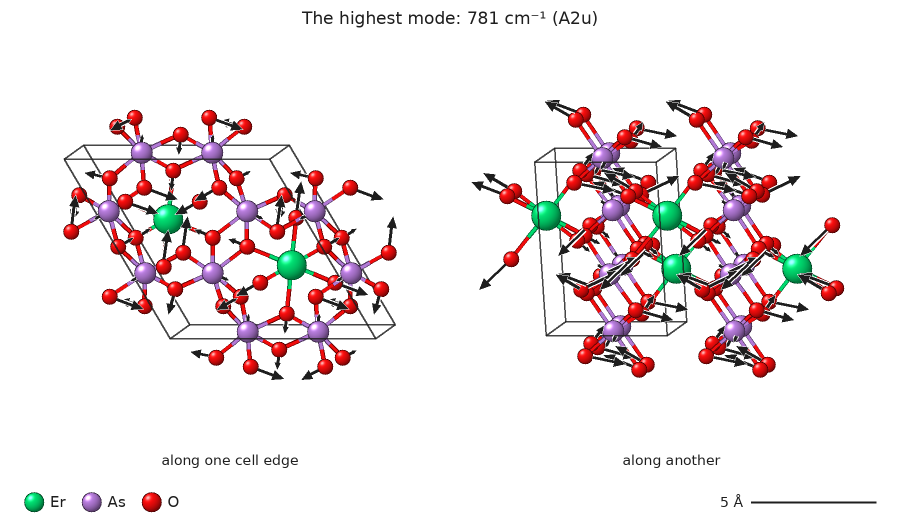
The highest mode of polymorph S2 of ErAs3O9, at 781 cm⁻¹ (A2u). Its kinetic energy and motion: O 90%; stretches As–O. The arrows give the atoms' displacements, much enlarged and seen along two edges of the cell. Those under 15% of the largest are left out.

## Convergence and error bars

To test the settings, a mode was frozen in, by 0.03 Å for the atom that moves most, in both senses. The table has its normal coordinate Q in Å √amu, and the returned forces projected on it, in eV/(Å √amu). The frequency is 521.47 times the root of (F₋ − F₊)/2Q.

| Mode | k-mesh | Cutoff (eV) | Q | F₊ | F₋ | cm⁻¹ |
| --- | --- | --- | --- | --- | --- | --- |
| 116 cm⁻¹ (Eu) | 5×3×3 | 500 | 0.73978 | -0.036809 | 0.036809 | 116.32 |
| 116 cm⁻¹ (Eu) | 7×5×5 | 500 | 0.73978 | -0.036810 | 0.036810 | 116.32 |
| 116 cm⁻¹ (Eu) | 5×3×3 | 650 | 0.73978 | -0.036764 | 0.036764 | 116.25 |
| 781 cm⁻¹ (A2u) | 5×3×3 | 500 | 0.44433 | -0.999010 | 0.999010 | 781.92 |
| 781 cm⁻¹ (A2u) | 7×5×5 | 500 | 0.44433 | -0.999010 | 0.999010 | 781.92 |
| 781 cm⁻¹ (A2u) | 5×3×3 | 650 | 0.44433 | -0.998442 | 0.998442 | 781.70 |

So the mode at 116 cm⁻¹ (Eu) moves by 0.00 for the finer mesh, 0.07 for the higher cutoff, 0.08 for freezing the mode in place of single atoms and 0.12 for the noise in the force constants, which add in quadrature to ±0.2 cm⁻¹.

So the mode at 781 cm⁻¹ (A2u) moves by 0.00 for the finer mesh, 0.22 for the higher cutoff, 0.65 for freezing the mode in place of single atoms and 0.03 for the noise in the force constants, which add in quadrature to ±0.7 cm⁻¹.

The error bars are numerical, and rounded up. They leave out the functional's own error, which is usually the larger, and all effects of temperature.

## Against the learned potential

The search for structures calculated the same modes in its learned interatomic potential, which is neither PET-MAD nor PET-OMat, and returned the frequencies in the last column.

| Place | DFT (cm⁻¹) | Potential (cm⁻¹) |
| --- | --- | --- |
| 1 | 80 | 80 |
| 2 | 80 | 80 |
| 3 | 116 | 118 |
| 4 | 116 | 118 |
| 5 | 138 | 141 |
| 6 | 152 | 156 |
| 7 | 152 | 156 |
| 8 | 153 | 156 |
| 9 | 153 | 156 |
| 10 | 155 | 157 |
| 11 | 158 | 164 |
| 12 | 164 | 171 |
| 13 | 189 | 199 |
| 14 | 241 | 245 |
| 15 | 241 | 245 |
| 16 | 250 | 252 |
| 17 | 265 | 270 |
| 18 | 265 | 270 |
| 19 | 283 | 285 |
| 20 | 293 | 295 |
| 21 | 293 | 295 |
| 22 | 320 | 328 |
| 23 | 320 | 328 |
| 24 | 326 | 333 |
| 25 | 326 | 333 |
| 26 | 335 | 344 |
| 27 | 342 | 348 |
| 28 | 356 | 367 |
| 29 | 356 | 367 |
| 30 | 375 | 386 |
| 31 | 375 | 386 |
| 32 | 381 | 393 |
| 33 | 381 | 393 |
| 34 | 405 | 410 |
| 35 | 407 | 411 |
| 36 | 413 | 425 |
| 37 | 413 | 425 |
| 38 | 452 | 464 |
| 39 | 453 | 473 |
| 40 | 462 | 479 |
| 41 | 471 | 498 |
| 42 | 513 | 534 |
| 43 | 513 | 534 |
| 44 | 514 | 535 |
| 45 | 514 | 535 |
| 46 | 516 | 550 |
| 47 | 564 | 592 |
| 48 | 570 | 592 |
| 49 | 570 | 598 |
| 50 | 585 | 611 |
| 51 | 585 | 611 |
| 52 | 607 | 626 |
| 53 | 607 | 626 |
| 54 | 624 | 646 |
| 55 | 624 | 646 |
| 56 | 628 | 650 |
| 57 | 630 | 659 |
| 58 | 630 | 659 |
| 59 | 669 | 695 |
| 60 | 682 | 702 |
| 61 | 688 | 707 |
| 62 | 720 | 746 |
| 63 | 720 | 746 |
| 64 | 721 | 752 |
| 65 | 726 | 753 |
| 66 | 726 | 753 |
| 67 | 736 | 759 |
| 68 | 745 | 772 |
| 69 | 745 | 772 |
| 70 | 752 | 778 |
| 71 | 752 | 778 |
| 72 | 759 | 779 |
| 73 | 759 | 782 |
| 74 | 761 | 782 |
| 75 | 781 | 800 |

Paired in order of frequency, the learned potential's 75 optical modes differ from DFT's by 18 cm⁻¹ in root mean square, and by 34 at most. Above 100 cm⁻¹ the potential is 3.0% higher at the median. Its lowest is 80 cm⁻¹ and its highest 800. Each method is on its own relaxed cell.

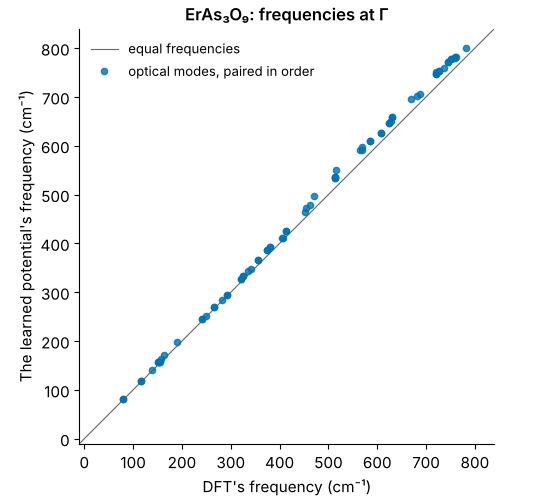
The optical frequencies at Γ of polymorph S2 of ErAs3O9, in the learned potential against DFT, paired in order of frequency and not by symmetry. An imaginary frequency is drawn as negative.

```
Our DFT code, r²SCAN+rVV10, a relaxation of the cell and the atoms: 26 atoms (P-3m1 at rest), 5×3×3 k-points, 500 eV, 11 s on one NVIDIA H100 GPU
Our DFT code, r²SCAN+rVV10, the forces and stress at rest: 26 atoms (P-3m1 at rest), 5×3×3 k-points, 500 eV, 4 s on one NVIDIA H100 GPU
Our DFT code, r²SCAN+rVV10, the forces of a displaced cell: 26 atoms (P-3m1 at rest), 5×3×3 k-points, 500 eV, 4 s (median of 17 runs) on one NVIDIA H100 GPU
Our DFT code, r²SCAN+rVV10, the forces of a frozen mode: 26 atoms (P-3m1 at rest), 5×3×3 k-points, 500 eV, 5 s (median of 4 runs) on one NVIDIA H100 GPU
Our DFT code, r²SCAN+rVV10, the forces of a frozen mode: 26 atoms (P-3m1 at rest), 7×5×5 k-points, 500 eV, 7 s (median of 4 runs) on one NVIDIA H100 GPU
Our DFT code, r²SCAN+rVV10, the forces of a frozen mode: 26 atoms (P-3m1 at rest), 5×3×3 k-points, 650 eV, 5 s (median of 4 runs) on one NVIDIA H100 GPU
```

## Limits

Only Γ was calculated, so these modes say nothing of distortions that enlarge the cell. They are harmonic, at 0 K.
